# Infrared spectrum and reflectivity: KGdAl8O14, polymorph F1

The nominal charges in KGdAl8O14 are K +1, Gd +3, Al +3 and O -2.

The state of this polymorph that was run is F1-1.

## The lines

A vibration absorbs infrared light if it moves charge. Its dipole p is the sum over the atoms of the Born charge times the mass-weighted eigenvector over the root of the mass. The modes are from r²SCAN+rVV10 with a Hubbard U of 3.2 eV on Gd and the Born charges from HSE06, both in our DFT code. A line's strength, averaged over directions, is 974.88 |p|² in km/mol of cells, with p in e/√amu. For the strongest, at 701 cm⁻¹ (Au), that is 974.88 × 3.46627 = 3379.2 km/mol, or 1689.6 for each of the cell's 2 formula units.

The log of the vibrations tells of the spins and the U.

| cm⁻¹ | µm | Symmetry | Strength (km/mol per formula unit) | Share of all (%) | Share along x, y, z (%) | Kinetic energy and motion |
| --- | --- | --- | --- | --- | --- | --- |
| 58.1 | 172.1 | Bu (⊥ b) | 155 | 0.9 | 100 0 0 | Gd 59%, O 30% |
| 81.9 | 122.2 | Au (∥ b) | 291 | 1.7 | 0 100 0 | Gd 58%, O 22%, Al 16% |
| 91.5 | 109.3 | Au (∥ b) | 4.40 | 0.0 | 0 100 0 | O 51%, Al 49% |
| 95.6 | 104.6 | Au (∥ b) | 63.7 | 0.4 | 0 100 0 | O 44%, Al 42% |
| 119.4 | 83.8 | Bu (⊥ b) | 15.0 | 0.1 | 92 0 8 | K 59%, Gd 28% |
| 123.5 | 81.0 | Bu (⊥ b) | 61.9 | 0.4 | 63 0 37 | K 37%, O 29%, Gd 23% |
| 140.4 | 71.2 | Bu (⊥ b) | 90.0 | 0.5 | 5 0 95 | K 46%, O 22%, Gd 20% |
| 157.7 | 63.4 | Bu (⊥ b) | 8.53 | 0.0 | 70 0 30 | O 41%, K 37% |
| 184.9 | 54.1 | Au (∥ b) | 170 | 1.0 | 0 100 0 | O 39%, K 32%, Al 28% |
| 198.9 | 50.3 | Bu (⊥ b) | 0.452 | 0.0 | 100 0 0 | O 63%, Al 36% |
| 209.9 | 47.6 | Bu (⊥ b) | 6.40 | 0.0 | 91 0 9 | O 77%, Al 23% |
| 220.8 | 45.3 | Au (∥ b) | 104 | 0.6 | 0 100 0 | K 52%, O 26%, Al 22% |
| 229.7 | 43.5 | Bu (⊥ b) | 19.8 | 0.1 | 37 0 63 | O 86% |
| 253.6 | 39.4 | Bu (⊥ b) | 3.98 | 0.0 | 92 0 8 | O 74%, Al 25% |
| 266.2 | 37.6 | Au (∥ b) | 0.160 | 0.0 | 0 100 0 | O 53%, Al 45% |
| 283.2 | 35.3 | Au (∥ b) | 355 | 2.1 | 0 100 0 | Al 66%, O 34% |
| 286.3 | 34.9 | Bu (⊥ b) | 6.46 | 0.0 | 9 0 91 | O 52%, Al 45% |
| 293.6 | 34.1 | Au (∥ b) | 18.3 | 0.1 | 0 100 0 | Al 59%, O 41% |
| 302.0 | 33.1 | Bu (⊥ b) | 17.4 | 0.1 | 100 0 0 | O 64%, Al 34% |
| 310.6 | 32.2 | Au (∥ b) | 114 | 0.7 | 0 100 0 | Al 60%, O 38% |
| 335.6 | 29.8 | Bu (⊥ b) | 50.4 | 0.3 | 69 0 31 | O 72%, Al 27% |
| 356.3 | 28.1 | Au (∥ b) | 1.56 | 0.0 | 0 100 0 | O 54%, Al 45% |
| 358.7 | 27.9 | Bu (⊥ b) | 27.3 | 0.2 | 81 0 19 | O 55%, Al 45% |
| 360.8 | 27.7 | Au (∥ b) | 8.86 | 0.1 | 0 100 0 | O 52%, Al 47% |
| 368.3 | 27.1 | Bu (⊥ b) | 166 | 1.0 | 92 0 8 | O 56%, Al 42% |
| 382.3 | 26.2 | Au (∥ b) | 0.427 | 0.0 | 0 100 0 | O 79%, Al 20% |
| 394.4 | 25.4 | Au (∥ b) | 0.0257 | 0.0 | 0 100 0 | O 79%, Al 21% |
| 404.0 | 24.8 | Bu (⊥ b) | 1217 | 7.1 | 74 0 26 | O 71%, Al 29% |
| 413.1 | 24.2 | Bu (⊥ b) | 1110 | 6.5 | 7 0 93 | O 69%, Al 31% |
| 428.6 | 23.3 | Au (∥ b) | 0.0063 | 0.0 | 0 100 0 | O 56%, Al 44%; stretches Al–O |
| 438.7 | 22.8 | Bu (⊥ b) | 294 | 1.7 | 68 0 32 | O 54%, Al 45% |
| 453.7 | 22.0 | Au (∥ b) | 9.73 | 0.1 | 0 100 0 | O 77%, Al 23% |
| 459.2 | 21.8 | Bu (⊥ b) | 64.4 | 0.4 | 18 0 82 | O 73%, Al 27% |
| 465.1 | 21.5 | Bu (⊥ b) | 8.59 | 0.1 | 43 0 57 | Al 54%, O 45% |
| 466.7 | 21.4 | Au (∥ b) | 1.77 | 0.0 | 0 100 0 | Al 66%, O 34% |
| 474.0 | 21.1 | Bu (⊥ b) | 60.2 | 0.4 | 17 0 83 | Al 58%, O 42% |
| 478.8 | 20.9 | Au (∥ b) | 7.53 | 0.0 | 0 100 0 | Al 71%, O 29% |
| 490.1 | 20.4 | Bu (⊥ b) | 12.7 | 0.1 | 57 0 43 | Al 65%, O 35% |
| 490.6 | 20.4 | Au (∥ b) | 56.0 | 0.3 | 0 100 0 | O 73%, Al 27% |
| 507.0 | 19.7 | Bu (⊥ b) | 348 | 2.0 | 9 0 91 | O 53%, Al 47%; stretches Al–O |
| 516.7 | 19.4 | Au (∥ b) | 9.52 | 0.1 | 0 100 0 | O 80%, Al 20%; stretches Al–O |
| 517.7 | 19.3 | Bu (⊥ b) | 952 | 5.6 | 53 0 47 | O 65%, Al 35% |
| 530.9 | 18.8 | Bu (⊥ b) | 664 | 3.9 | 17 0 83 | O 81%, Al 18% |
| 532.0 | 18.8 | Au (∥ b) | 443 | 2.6 | 0 100 0 | O 68%, Al 32%; stretches Al–O |
| 548.1 | 18.2 | Bu (⊥ b) | 1004 | 5.9 | 90 0 10 | O 70%, Al 30%; stretches Al–O |
| 553.3 | 18.1 | Au (∥ b) | 694 | 4.1 | 0 100 0 | O 60%, Al 39%; stretches Al–O |
| 568.9 | 17.6 | Au (∥ b) | 174 | 1.0 | 0 100 0 | O 75%, Al 25% |
| 579.5 | 17.3 | Bu (⊥ b) | 891 | 5.2 | 48 0 52 | O 72%, Al 28%; stretches Al–O |
| 584.9 | 17.1 | Au (∥ b) | 214 | 1.3 | 0 100 0 | O 80%, Al 20%; stretches Al–O |
| 592.5 | 16.9 | Bu (⊥ b) | 34.8 | 0.2 | 25 0 75 | O 75%, Al 25% |
| 610.7 | 16.4 | Au (∥ b) | 0.0243 | 0.0 | 0 100 0 | Al 71%, O 29%; stretches Al–O |
| 616.6 | 16.2 | Bu (⊥ b) | 99.4 | 0.6 | 40 0 60 | Al 62%, O 38%; stretches Al–O |
| 622.0 | 16.1 | Au (∥ b) | 17.5 | 0.1 | 0 100 0 | O 78%, Al 22%; stretches Al–O |
| 625.4 | 16.0 | Bu (⊥ b) | 27.7 | 0.2 | 9 0 91 | O 65%, Al 35% |
| 637.0 | 15.7 | Bu (⊥ b) | 71.9 | 0.4 | 0 0 100 | O 76%, Al 24%; stretches Al–O |
| 700.8 | 14.3 | Au (∥ b) | 1690 | 9.9 | 0 100 0 | O 75%, Al 25%; stretches Al–O |
| 719.0 | 13.9 | Au (∥ b) | 58.2 | 0.3 | 0 100 0 | O 79%, Al 21%; stretches Al–O |
| 731.2 | 13.7 | Bu (⊥ b) | 1011 | 5.9 | 43 0 57 | O 76%, Al 24%; stretches Al–O |
| 739.6 | 13.5 | Au (∥ b) | 145 | 0.8 | 0 100 0 | O 71%, Al 29%; stretches Al–O |
| 742.8 | 13.5 | Bu (⊥ b) | 1303 | 7.6 | 12 0 88 | O 67%, Al 33%; stretches Al–O |
| 754.2 | 13.3 | Bu (⊥ b) | 1332 | 7.8 | 98 0 2 | O 70%, Al 30%; stretches Al–O |
| 756.0 | 13.2 | Au (∥ b) | 182 | 1.1 | 0 100 0 | O 72%, Al 28%; stretches Al–O |
| 808.9 | 12.4 | Au (∥ b) | 31.9 | 0.2 | 0 100 0 | O 79%, Al 21%; stretches Al–O |
| 823.1 | 12.1 | Bu (⊥ b) | 342 | 2.0 | 26 0 74 | O 75%, Al 24%; stretches Al–O |
| 834.0 | 12.0 | Bu (⊥ b) | 65.4 | 0.4 | 3 0 97 | O 67%, Al 33%; stretches Al–O |
| 866.4 | 11.5 | Au (∥ b) | 14.7 | 0.1 | 0 100 0 | O 70%, Al 30%; stretches Al–O |
| 895.1 | 11.2 | Bu (⊥ b) | 2.61 | 0.0 | 80 0 20 | O 63%, Al 37%; stretches Al–O |
| 928.1 | 10.8 | Au (∥ b) | 142 | 0.8 | 0 100 0 | O 84%, Al 16%; stretches Al–O |
| 946.5 | 10.6 | Au (∥ b) | 511 | 3.0 | 0 100 0 | O 83%, Al 17%; stretches Al–O |

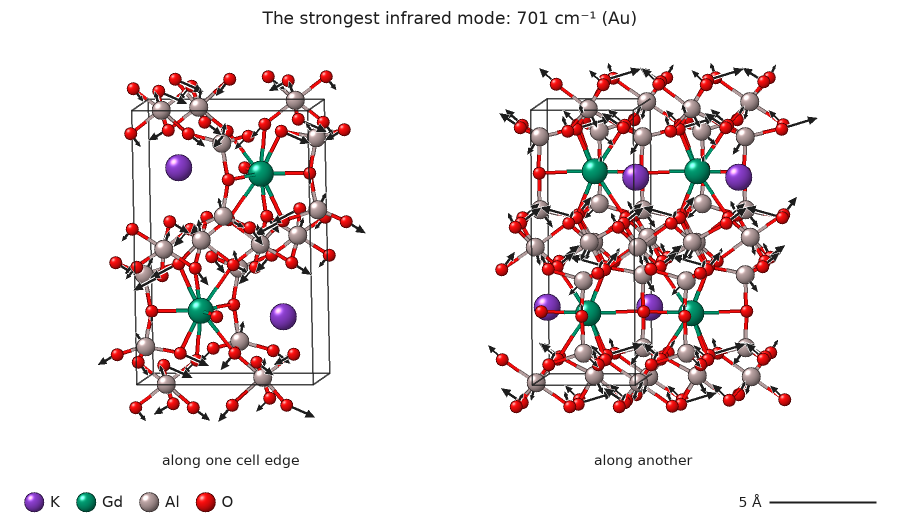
The strongest infrared mode of polymorph F1 of KGdAl8O14, at 701 cm⁻¹ (Au). Its kinetic energy and motion: O 75%, Al 25%; stretches Al–O. The arrows give the atoms' displacements, much enlarged and seen along two edges of the cell. Those under 15% of the largest are left out.

## The spectrum

A line's oscillator tensor is S(αβ) = 4π(e²/4πε₀) p(α) p(β)/V, with e²/4πε₀ = 14.400 eV Å and V = 527.20 Å³, times 521.47² to put it in cm⁻². With ε∞, from the permittivity's run, in the last row:

| cm⁻¹ | S xx | yy | zz | yz | xz | xy |
| --- | --- | --- | --- | --- | --- | --- |
| 58.1 | 29614 | 0 | 121 | 0 | 1895 | 0 |
| 81.9 | 0 | 55725 | 0 | 0 | 0 | 0 |
| 91.5 | 0 | 843 | 0 | 0 | 0 | 0 |
| 95.6 | 0 | 12197 | 0 | 0 | 0 | 0 |
| 119.4 | 2641 | 0 | 230 | 0 | 780 | 0 |
| 123.5 | 7427 | 0 | 4431 | 0 | 5737 | 0 |
| 140.4 | 899 | 0 | 16336 | 0 | -3832 | 0 |
| 157.7 | 1137 | 0 | 497 | 0 | -752 | 0 |
| 184.9 | 0 | 32643 | 0 | 0 | 0 | 0 |
| 198.9 | 86 | 0 | 0 | 0 | -4 | 0 |
| 209.9 | 1113 | 0 | 112 | 0 | -353 | 0 |
| 220.8 | 0 | 19926 | 0 | 0 | 0 | 0 |
| 229.7 | 1401 | 0 | 2388 | 0 | 1829 | 0 |
| 253.6 | 703 | 0 | 58 | 0 | -203 | 0 |
| 266.2 | 0 | 31 | 0 | 0 | 0 | 0 |
| 283.2 | 0 | 67967 | 0 | 0 | 0 | 0 |
| 286.3 | 113 | 0 | 1124 | 0 | -356 | 0 |
| 293.6 | 0 | 3502 | 0 | 0 | 0 | 0 |
| 302.0 | 3327 | 0 | 9 | 0 | -169 | 0 |
| 310.6 | 0 | 21889 | 0 | 0 | 0 | 0 |
| 335.6 | 6705 | 0 | 2947 | 0 | 4445 | 0 |
| 356.3 | 0 | 299 | 0 | 0 | 0 | 0 |
| 358.7 | 4254 | 0 | 970 | 0 | 2031 | 0 |
| 360.8 | 0 | 1697 | 0 | 0 | 0 | 0 |
| 368.3 | 29045 | 0 | 2670 | 0 | -8807 | 0 |
| 382.3 | 0 | 82 | 0 | 0 | 0 | 0 |
| 394.4 | 0 | 5 | 0 | 0 | 0 | 0 |
| 404.0 | 172697 | 0 | 60273 | 0 | 102024 | 0 |
| 413.1 | 15800 | 0 | 196710 | 0 | -55749 | 0 |
| 428.6 | 0 | 1 | 0 | 0 | 0 | 0 |
| 438.7 | 38394 | 0 | 17834 | 0 | -26167 | 0 |
| 453.7 | 0 | 1863 | 0 | 0 | 0 | 0 |
| 459.2 | 2157 | 0 | 10168 | 0 | -4683 | 0 |
| 465.1 | 700 | 0 | 945 | 0 | 813 | 0 |
| 466.7 | 0 | 338 | 0 | 0 | 0 | 0 |
| 474.0 | 1974 | 0 | 9555 | 0 | -4343 | 0 |
| 478.8 | 0 | 1442 | 0 | 0 | 0 | 0 |
| 490.1 | 1379 | 0 | 1059 | 0 | 1208 | 0 |
| 490.6 | 0 | 10721 | 0 | 0 | 0 | 0 |
| 507.0 | 5913 | 0 | 60631 | 0 | 18934 | 0 |
| 516.7 | 0 | 1822 | 0 | 0 | 0 | 0 |
| 517.7 | 96212 | 0 | 86123 | 0 | -91028 | 0 |
| 530.9 | 22186 | 0 | 104906 | 0 | 48243 | 0 |
| 532.0 | 0 | 84906 | 0 | 0 | 0 | 0 |
| 548.1 | 173495 | 0 | 18845 | 0 | -57180 | 0 |
| 553.3 | 0 | 132815 | 0 | 0 | 0 | 0 |
| 568.9 | 0 | 33385 | 0 | 0 | 0 | 0 |
| 579.5 | 82604 | 0 | 87949 | 0 | 85235 | 0 |
| 584.9 | 0 | 40915 | 0 | 0 | 0 | 0 |
| 592.5 | 1653 | 0 | 5002 | 0 | 2875 | 0 |
| 610.7 | 0 | 5 | 0 | 0 | 0 | 0 |
| 616.6 | 7540 | 0 | 11499 | 0 | -9312 | 0 |
| 622.0 | 0 | 3351 | 0 | 0 | 0 | 0 |
| 625.4 | 501 | 0 | 4805 | 0 | 1552 | 0 |
| 637.0 | 4 | 0 | 13761 | 0 | -228 | 0 |
| 700.8 | 0 | 323527 | 0 | 0 | 0 | 0 |
| 719.0 | 0 | 11143 | 0 | 0 | 0 | 0 |
| 731.2 | 83880 | 0 | 109656 | 0 | -95906 | 0 |
| 739.6 | 0 | 27741 | 0 | 0 | 0 | 0 |
| 742.8 | 31093 | 0 | 218435 | 0 | 82412 | 0 |
| 754.2 | 250578 | 0 | 4519 | 0 | 33650 | 0 |
| 756.0 | 0 | 34856 | 0 | 0 | 0 | 0 |
| 808.9 | 0 | 6110 | 0 | 0 | 0 | 0 |
| 823.1 | 17318 | 0 | 48179 | 0 | -28886 | 0 |
| 834.0 | 414 | 0 | 12108 | 0 | -2239 | 0 |
| 866.4 | 0 | 2813 | 0 | 0 | 0 | 0 |
| 895.1 | 400 | 0 | 99 | 0 | 199 | 0 |
| 928.1 | 0 | 27128 | 0 | 0 | 0 | 0 |
| 946.5 | 0 | 97839 | 0 | 0 | 0 | 0 |
| ε∞ | 2.875 | 2.964 | 2.885 | 0.000 | 0.006 | 0.000 |

Each line is a damped oscillator, which adds S/(ω₀² − ω² − iγω) to ε∞. A harmonic calculation gives no γ, so for drawing and tabulating the curves it is set to 3 cm⁻¹ plus 2% of ω₀, which is a setting and not a result. The peaks' heights rest on that, and their areas don't. With the complex index N = √ε, the reflectivity at normal incidence is |(N − 1)/(N + 1)|² and the absorption coefficient is 4πω Im N, with ω in cm⁻¹. Where a line is strong enough for its longitudinal frequency to lie well above it compared with the damping, the real part of the permittivity along its polarisation is negative over much of the range between the two, so light of that polarisation is strongly reflected there (a reststrahlen band), with a peak reflectivity that depends on the assumed damping. The permittivity has off-diagonal entries, which mix the polarisations, so these curves from its diagonal are approximate.

| cm⁻¹ | ε xx (real, imaginary) | ε yy (real, imaginary) | ε zz (real, imaginary) | Reflectivity along x, y, z (%) | Mean absorption (cm⁻¹) |
| --- | --- | --- | --- | --- | --- |
| 15 | 16.82, 0.19 | 17.53, 0.11 | 7.97, 0.01 | 37.0 37.7 22.7 | 2.42 |
| 30 | 19.40, 0.62 | 18.68, 0.27 | 8.04, 0.02 | 39.7 39.0 22.9 | 13.2 |
| 45 | 29.06, 3.00 | 21.30, 0.61 | 8.18, 0.04 | 47.3 41.5 23.2 | 66.3 |
| 60 | -51.19, 66.08 | 27.85, 1.76 | 8.02, 0.32 | 82.6 46.5 22.9 | 2119 |
| 75 | -4.97, 1.86 | 58.44, 15.62 | 8.48, 0.08 | 77.0 59.9 23.9 | 1035 |
| 90 | 2.18, 0.63 | -17.79, 16.55 | 8.97, 0.13 | 4.6 75.0 24.9 | 1817 |
| 105 | 5.71, 0.63 | -10.81, 3.22 | 9.95, 0.31 | 17.0 85.4 26.9 | 1542 |
| 120 | 9.08, 8.22 | -1.01, 0.90 | 13.27, 3.26 | 34.0 47.9 33.3 | 1403 |
| 135 | 2.68, 1.09 | 2.94, 0.54 | 14.34, 4.97 | 7.7 7.3 35.6 | 639 |
| 150 | 4.38, 0.49 | 5.66, 0.53 | 1.43, 1.84 | 12.7 16.8 9.7 | 566 |
| 165 | 4.68, 0.34 | 8.85, 0.97 | 4.62, 0.43 | 13.6 24.9 13.5 | 236 |
| 180 | 5.62, 0.16 | 18.05, 8.81 | 5.86, 0.19 | 16.6 41.4 17.3 | 815 |
| 195 | 6.29, 0.19 | -0.76, 2.99 | 6.53, 0.15 | 18.5 30.9 19.2 | 1189 |
| 210 | 6.55, 0.88 | 6.37, 1.93 | 7.06, 0.24 | 19.4 20.0 20.5 | 522 |
| 225 | 7.07, 0.48 | -1.34, 5.74 | 7.83, 0.66 | 20.6 39.1 22.5 | 1989 |
| 240 | 6.93, 0.26 | 4.09, 0.91 | 7.08, 0.29 | 20.2 12.1 20.6 | 328 |
| 255 | 7.32, 0.48 | 7.19, 0.97 | 7.68, 0.19 | 21.3 21.1 22.1 | 323 |
| 270 | 7.90, 0.22 | 12.38, 3.03 | 8.19, 0.19 | 22.6 31.9 23.2 | 566 |
| 285 | 8.62, 0.34 | -4.56, 24.05 | 8.68, 0.60 | 24.2 60.3 24.4 | 4740 |
| 300 | 9.42, 1.32 | -0.49, 3.48 | 8.99, 0.28 | 26.1 29.4 25.0 | 2105 |
| 315 | 9.56, 0.57 | -3.42, 4.60 | 9.78, 0.34 | 26.2 51.6 26.6 | 3016 |
| 330 | 11.39, 1.42 | 0.28, 0.77 | 10.89, 0.78 | 29.7 10.2 28.7 | 1169 |
| 345 | 11.40, 1.41 | 2.00, 0.43 | 11.28, 0.77 | 29.7 3.4 29.3 | 685 |
| 360 | 14.56, 4.08 | 2.83, 0.76 | 13.13, 1.29 | 35.3 7.3 32.3 | 1404 |
| 375 | 10.42, 4.60 | 3.35, 0.28 | 15.37, 1.84 | 30.5 8.7 35.4 | 1582 |
| 390 | 19.50, 6.17 | 3.99, 0.22 | 21.80, 4.49 | 41.2 11.1 42.5 | 1998 |
| 405 | 1.25, 38.85 | 4.56, 0.21 | 25.43, 27.26 | 63.3 13.1 54.7 | 11569 |
| 420 | -4.99, 6.40 | 5.11, 0.23 | -15.75, 18.72 | 57.0 15.0 71.8 | 12482 |
| 435 | 3.01, 7.10 | 5.72, 0.28 | -2.06, 5.97 | 30.6 16.9 43.0 | 6631 |
| 450 | -0.07, 2.74 | 6.44, 0.58 | 0.93, 3.00 | 23.6 19.0 18.4 | 4427 |
| 465 | 3.29, 1.68 | 7.00, 0.62 | 3.48, 3.08 | 11.3 20.5 16.7 | 2590 |
| 480 | 5.80, 1.53 | 8.15, 1.20 | 5.73, 2.75 | 18.1 23.5 19.9 | 2178 |
| 495 | 9.09, 2.35 | 7.92, 2.00 | 11.09, 4.36 | 26.2 23.6 31.1 | 2867 |
| 510 | 13.85, 8.14 | 10.58, 1.98 | 9.53, 14.82 | 37.6 28.6 43.3 | 7188 |
| 525 | 3.79, 10.46 | 14.84, 7.17 | 1.85, 15.73 | 37.9 37.7 47.8 | 12019 |
| 540 | 9.86, 12.50 | 7.16, 9.18 | -6.70, 8.17 | 40.4 34.7 61.2 | 13968 |
| 555 | -9.25, 13.03 | -0.02, 18.27 | -2.70, 3.94 | 64.5 52.3 47.8 | 19783 |
| 570 | -1.06, 6.24 | -2.09, 8.00 | 2.74, 5.12 | 38.6 45.0 24.4 | 12981 |
| 585 | -7.16, 7.43 | -1.57, 6.63 | -5.26, 7.63 | 63.6 41.4 56.8 | 18863 |
| 600 | -3.80, 2.01 | -0.87, 1.88 | -2.60, 2.24 | 68.3 32.9 54.9 | 12467 |
| 615 | -1.54, 1.70 | 1.53, 1.17 | -0.31, 2.38 | 45.8 5.3 24.9 | 7706 |
| 630 | -0.59, 0.87 | 2.85, 0.99 | 0.14, 2.04 | 36.4 7.9 18.6 | 5733 |
| 645 | 0.69, 0.60 | 4.50, 0.97 | 0.14, 1.35 | 3.3 13.5 15.3 | 3621 |
| 660 | 1.78, 0.56 | 6.49, 1.41 | 1.58, 0.75 | 3.0 19.7 3.2 | 2142 |
| 675 | 2.86, 0.63 | 9.68, 2.94 | 2.90, 0.76 | 7.2 27.7 7.6 | 2475 |
| 690 | 4.14, 0.87 | 15.32, 10.79 | 4.41, 1.04 | 12.2 41.0 13.3 | 5104 |
| 705 | 5.96, 1.52 | -8.12, 22.24 | 6.62, 1.92 | 18.5 63.1 20.6 | 13777 |
| 720 | 8.98, 4.13 | -7.12, 5.91 | 10.44, 5.63 | 27.8 66.4 31.6 | 13196 |
| 735 | 6.58, 10.26 | -3.13, 3.94 | 6.09, 16.74 | 36.6 51.1 46.3 | 18828 |
| 750 | 4.24, 17.85 | -2.67, 3.60 | -10.01, 11.89 | 48.4 48.5 66.5 | 25513 |
| 765 | -10.33, 8.37 | -3.47, 2.09 | -6.46, 3.13 | 70.9 64.8 74.4 | 25597 |
| 780 | -6.09, 2.45 | -1.97, 0.85 | -3.52, 1.43 | 77.2 68.2 73.0 | 19148 |
| 795 | -3.61, 1.22 | -0.90, 0.61 | -1.69, 1.06 | 76.8 54.5 58.6 | 14259 |
| 810 | -2.09, 1.03 | -0.44, 0.74 | -0.17, 1.63 | 65.6 33.8 21.2 | 10993 |
| 825 | -1.95, 1.47 | -0.03, 0.39 | -1.43, 3.61 | 55.2 23.9 37.6 | 12339 |
| 840 | -1.63, 0.59 | 0.49, 0.30 | -2.38, 1.52 | 71.6 3.8 60.5 | 10958 |
| 855 | -1.01, 0.32 | 0.95, 0.33 | -1.50, 0.57 | 73.2 0.7 70.1 | 8698 |
| 870 | -0.57, 0.23 | 1.23, 0.41 | -0.87, 0.32 | 68.8 1.1 69.8 | 6906 |
| 885 | -0.23, 0.18 | 1.65, 0.37 | -0.43, 0.22 | 56.3 2.0 63.7 | 4927 |
| 900 | 0.03, 0.16 | 2.22, 0.53 | -0.12, 0.17 | 31.3 4.5 47.8 | 3145 |
| 915 | 0.25, 0.12 | 3.01, 1.15 | 0.14, 0.13 | 11.0 8.9 18.8 | 2319 |
| 930 | 0.44, 0.10 | 2.96, 2.83 | 0.35, 0.11 | 4.2 15.1 6.6 | 3584 |
| 945 | 0.60, 0.08 | 1.14, 5.09 | 0.53, 0.09 | 1.6 27.1 2.5 | 6113 |
| 960 | 0.75, 0.07 | -1.46, 2.06 | 0.68, 0.08 | 0.6 41.5 0.9 | 6037 |
| 975 | 0.87, 0.06 | -0.52, 0.72 | 0.82, 0.07 | 0.1 37.5 0.3 | 3727 |
| 990 | 0.99, 0.06 | 0.09, 0.36 | 0.94, 0.06 | 0.0 17.3 0.1 | 1806 |
| 1005 | 1.09, 0.05 | 0.48, 0.22 | 1.04, 0.05 | 0.1 3.7 0.0 | 882 |
| 1020 | 1.18, 0.05 | 0.75, 0.16 | 1.14, 0.05 | 0.2 0.7 0.1 | 574 |
| 1035 | 1.26, 0.04 | 0.95, 0.12 | 1.23, 0.04 | 0.3 0.1 0.3 | 429 |
| 1050 | 1.34, 0.04 | 1.10, 0.09 | 1.31, 0.04 | 0.5 0.1 0.4 | 344 |
| 1065 | 1.41, 0.04 | 1.23, 0.08 | 1.38, 0.04 | 0.7 0.3 0.6 | 288 |
| 1080 | 1.47, 0.03 | 1.34, 0.06 | 1.44, 0.03 | 0.9 0.6 0.8 | 248 |
| 1095 | 1.53, 0.03 | 1.44, 0.05 | 1.51, 0.03 | 1.1 0.8 1.0 | 218 |
| 1110 | 1.58, 0.03 | 1.52, 0.05 | 1.56, 0.03 | 1.3 1.1 1.2 | 194 |
| 1125 | 1.64, 0.03 | 1.60, 0.04 | 1.62, 0.03 | 1.5 1.4 1.4 | 175 |
| 1140 | 1.68, 0.02 | 1.66, 0.04 | 1.66, 0.02 | 1.7 1.6 1.6 | 159 |

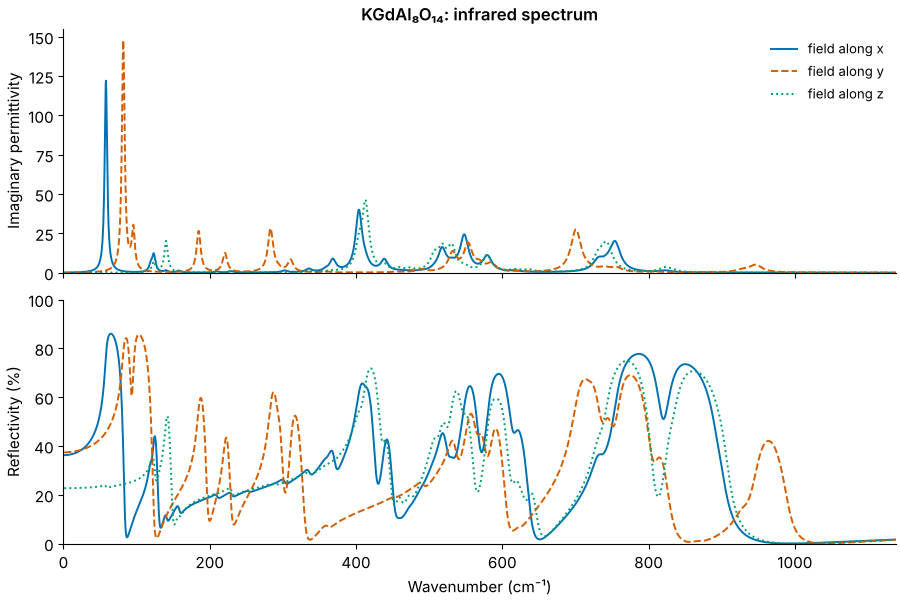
The imaginary permittivity (top) and the reflectivity at normal incidence (bottom) of polymorph F1 of KGdAl8O14, for light polarised along each Cartesian axis. Each line has an assumed width of 3 cm⁻¹ plus 2% of its frequency.

Without damping, the widest bands of negative permittivity are 823–893 cm⁻¹ along x; 756–803 cm⁻¹ along y; 834–907 cm⁻¹ along z.

## Error bars

The whole strength is 17076 ± 1 km/mol per formula unit. Worked out again, it changes by 0.4 with the field's response from the other k-mesh.

The error bars are numerical, and rounded up. They leave out the functional's own error, which is usually the larger, and all effects of temperature.

## Limits

Widths are assumed. Overtones, combinations, free carriers and the shifts that a powder's grains cause are left out.
